# Powder patterns and thermal motion: Mg5V4SeS12, polymorph S721

DFT here is VASP in r²SCAN+rVV10.

The nominal charges in Mg5V4SeS12 are Mg +2, V +4, Se -2 and S -2.

The phonons here are calculated in the learned interatomic potential that was used for the structure search.

A powder pattern is how a laboratory would recognise the phase. The lines' places follow from the cell by Bragg's law, λ = 2d sin θ, and their strengths from the structure factor F = Σ f·exp(−2π² g·U·g)·exp(2πi g·r), summed over the atoms. Here g is the reciprocal vector of length 1/d, r an atom's place, U its tensor of mean square displacements, and f its scattering strength. For X-rays f starts at the atomic number and falls with sin θ/λ, and for neutrons it's a fixed length, which doesn't grow with the atomic number. Both come from standard tables for neutral, natural atoms. The wavelength is set to λ = 1.5406 Å (copper Kα₁) throughout.

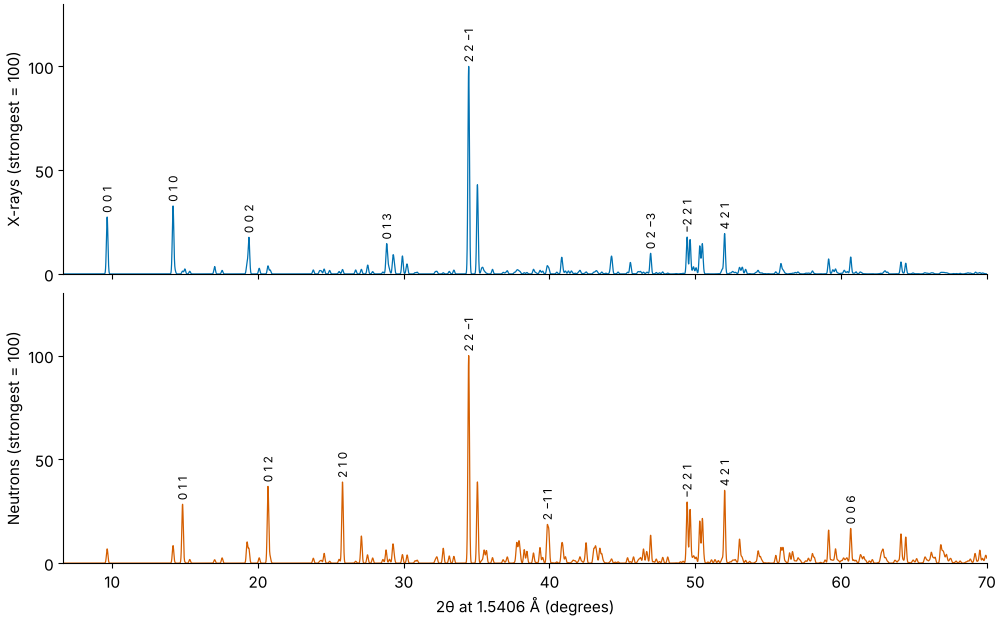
The calculated powder pattern of S721, for X-rays (top) and neutrons (bottom). Lines are given a full width of 0.12°, and some strong peaks are labelled, in the conventional cell of S721, by the reflection that adds the most at their top.

## Polymorph S721

DFT's static cell, in P1, has a = 6.998, b = 7.336 and c = 9.628 Å, with α = 71.2°, β = 79.7° and γ = 61.8°. The thermal strain comes from the learned potential's phonons in twelve strained cells. To first order it is the elastic compliance times Σ E·γ/V, where E is a mode's energy with its zero-point part, γ its Grüneisen tensor and V the volume. At 300 K that gives 0.41%, 0.41% and 0.40% along a, b and c. The cell then has a = 7.027, b = 7.366 and c = 9.667 Å, with α = 71.3°, β = 79.7° and γ = 61.7°, which is 1.2% larger in volume. The fractional coordinates are left as DFT's.

### Thermal motion

An atom of mass m has U = Σ E·e·e*/(m·ω²), averaged over the mesh's wave vectors and summed over the branches, where E is a mode's energy with its zero-point part and e the atom's part of its eigenvector. These come from the learned potential's harmonic phonons, on a mesh of 10×10×8. A finite mesh misses a little of the longest waves' motion. At 300 K the distinct sites have the following, in Å², with B = 8π²U for the mean.

| Element and Wyckoff letter | x | y | z | Least U | Middle | Greatest | Mean U | B |
| --- | --- | --- | --- | --- | --- | --- | --- | --- |
| Mg a | 0.9204 | 0.1510 | 0.9931 | 0.0080 | 0.0123 | 0.0150 | 0.0118 | 0.93 |
| Mg a | 0.4415 | 0.1158 | 0.9772 | 0.0090 | 0.0113 | 0.0143 | 0.0115 | 0.91 |
| Mg a | 0.0953 | 0.6505 | 0.2704 | 0.0092 | 0.0099 | 0.0194 | 0.0128 | 1.01 |
| Mg a | 0.7569 | 0.6592 | 0.6378 | 0.0097 | 0.0135 | 0.0148 | 0.0126 | 1.00 |
| Mg a | 0.5916 | 0.6674 | 0.2866 | 0.0095 | 0.0099 | 0.0140 | 0.0111 | 0.88 |
| S a | 0.9222 | 0.4179 | 0.4599 | 0.0073 | 0.0080 | 0.0084 | 0.0079 | 0.62 |
| S a | 0.1026 | 0.3934 | 0.7951 | 0.0086 | 0.0093 | 0.0109 | 0.0096 | 0.76 |
| S a | 0.7698 | 0.3718 | 0.1635 | 0.0079 | 0.0086 | 0.0089 | 0.0085 | 0.67 |
| S a | 0.7531 | 0.9126 | 0.1450 | 0.0071 | 0.0083 | 0.0098 | 0.0084 | 0.66 |
| S a | 0.6013 | 0.3892 | 0.7911 | 0.0085 | 0.0094 | 0.0112 | 0.0097 | 0.77 |
| S a | 0.9140 | 0.9294 | 0.4635 | 0.0074 | 0.0083 | 0.0088 | 0.0082 | 0.64 |
| S a | 0.5776 | 0.9443 | 0.7693 | 0.0073 | 0.0083 | 0.0102 | 0.0086 | 0.68 |
| S a | 0.4178 | 0.4138 | 0.4612 | 0.0074 | 0.0079 | 0.0087 | 0.0080 | 0.63 |
| S a | 0.2840 | 0.3503 | 0.1560 | 0.0081 | 0.0084 | 0.0093 | 0.0086 | 0.68 |
| S a | 0.4163 | 0.9287 | 0.4640 | 0.0072 | 0.0080 | 0.0084 | 0.0079 | 0.62 |
| S a | 0.2544 | 0.9027 | 0.1430 | 0.0070 | 0.0082 | 0.0092 | 0.0081 | 0.64 |
| S a | 0.0246 | 0.0480 | 0.7595 | 0.0076 | 0.0088 | 0.0096 | 0.0087 | 0.69 |
| V a | 0.0971 | 0.1477 | 0.3032 | 0.0072 | 0.0091 | 0.0091 | 0.0085 | 0.67 |
| V a | 0.7253 | 0.1824 | 0.6069 | 0.0074 | 0.0084 | 0.0097 | 0.0085 | 0.67 |
| V a | 0.5943 | 0.1511 | 0.3131 | 0.0075 | 0.0084 | 0.0091 | 0.0083 | 0.65 |
| V a | 0.2706 | 0.1793 | 0.6169 | 0.0074 | 0.0085 | 0.0094 | 0.0084 | 0.67 |
| Se a | 0.2399 | 0.6237 | 0.7862 | 0.0069 | 0.0137 | 0.0139 | 0.0115 | 0.91 |

| T (K) | Mean U of Mg | Mean U of S | Mean U of V | Mean U of Se |
| --- | --- | --- | --- | --- |
| 0 | 0.0038 | 0.0026 | 0.0021 | 0.0021 |
| 100 | 0.0052 | 0.0037 | 0.0034 | 0.0043 |
| 200 | 0.0084 | 0.0060 | 0.0058 | 0.0078 |
| 300 | 0.0120 | 0.0085 | 0.0084 | 0.0115 |
| 400 | 0.0157 | 0.0111 | 0.0111 | 0.0153 |
| 600 | 0.0232 | 0.0164 | 0.0165 | 0.0228 |
| 900 | 0.0345 | 0.0244 | 0.0246 | 0.0341 |

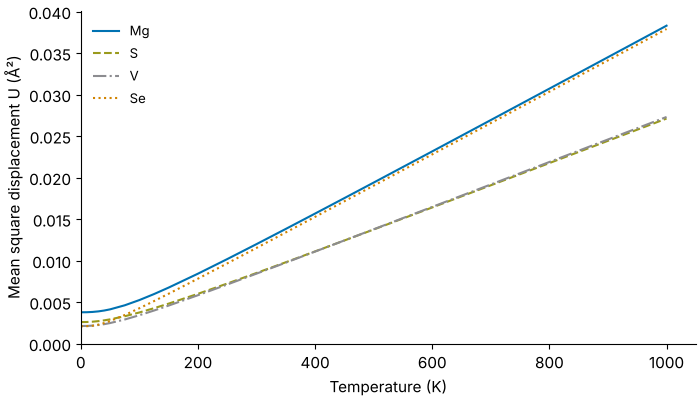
The harmonic mean square displacement along one direction in S721, averaged over directions and over each element's atoms. What remains at 0 K is zero-point motion.

### The strongest X-ray line, worked through

For 2 2 −1, d = 2.6004 Å, so 2θ = 34.46° and sin θ/λ = 0.1923 per Å. Each element's sum is over its atoms in the calculated cell of 22, and holds their phases and thermal factors.

| Element | f (electrons) | Sum, real part | Imaginary part |
| --- | --- | --- | --- |
| Mg | 8.83 | 1.814 | 4.335 |
| S | 11.32 | 2.875 | 10.310 |
| V | 17.25 | 0.857 | 3.670 |
| Se | 27.28 | 0.899 | −0.349 |

Adding f times each sum gives |F| = 226.5 electrons. The line's strength is |F|² times the number of equivalent reflections, 2, times the Lorentz and polarisation factor (1 + cos²2θ)/(sin²θ·cos θ) = 20.0. Neutrons have the same form without the factor 1 + cos²2θ.

### Lines

From 2θ = 3.1° to 70°, 281 distinct reflections reach 1% of the strongest for X-rays or for neutrons. These are the 150 strongest. Reflections that overlap are listed apart.

| h k l | d (Å) | 2θ (°) | Equivalents | X-ray F (electrons) | X-ray strength (strongest = 100) | Neutron F (fm) | Neutron strength (strongest = 100) |
| --- | --- | --- | --- | --- | --- | --- | --- |
| 0 0 1 | 9.1525 | 9.66 | 2 | 44.0 | 52.6 | 5.7 | 13.2 |
| 0 1 0 | 6.2430 | 14.18 | 2 | 70.9 | 62.7 | 9.3 | 16.3 |
| 1 0 0 | 6.1866 | 14.31 | 2 | 16.5 | 3.3 | 1.3 | 0.3 |
| 0 1 1 | 5.9698 | 14.83 | 2 | 15.1 | 2.6 | 17.9 | 54.7 |
| 1 1 0 | 5.9070 | 14.99 | 2 | 20.3 | 4.6 | 2.2 | 0.8 |
| 1 1 1 | 5.7792 | 15.32 | 2 | 15.2 | 2.5 | 4.6 | 3.4 |
| 1 0 1 | 5.2026 | 17.03 | 2 | 28.2 | 6.8 | 4.9 | 3.2 |
| 1 0 −1 | 5.0517 | 17.54 | 2 | 20.1 | 3.3 | 6.3 | 4.9 |
| 0 1 −1 | 4.6063 | 19.25 | 2 | 38.2 | 9.7 | 13.7 | 19.1 |
| 0 0 2 | 4.5762 | 19.38 | 2 | 71.3 | 33.4 | 11.3 | 12.9 |
| 1 1 −1 | 4.4171 | 20.09 | 2 | 29.2 | 5.2 | 7.2 | 4.9 |
| 0 1 2 | 4.2899 | 20.69 | 2 | 35.9 | 7.4 | 28.3 | 71.3 |
| 1 1 2 | 4.2602 | 20.83 | 2 | 25.4 | 3.6 | 8.2 | 5.9 |
| 1 0 2 | 3.7362 | 23.80 | 2 | 29.2 | 3.7 | 8.2 | 4.6 |
| 1 0 −2 | 3.6245 | 24.54 | 2 | 33.5 | 4.5 | 11.9 | 9.1 |
| −1 1 1 | 3.5707 | 24.92 | 2 | 28.8 | 3.2 | 5.3 | 1.7 |
| 1 2 0 | 3.4814 | 25.57 | 2 | 24.8 | 2.3 | 7.7 | 3.5 |
| 2 1 0 | 3.4520 | 25.79 | 2 | 22.9 | 1.9 | 25.9 | 39.2 |
| 2 1 1 | 3.4487 | 25.81 | 2 | 25.2 | 2.3 | 25.7 | 38.5 |
| 1 2 2 | 3.3357 | 26.70 | 2 | 33.0 | 3.7 | 5.7 | 1.7 |
| 0 1 −2 | 3.2883 | 27.10 | 2 | 36.0 | 4.2 | 21.8 | 25.2 |
| 1 −1 1 | 3.2399 | 27.51 | 2 | 31.8 | 3.2 | 11.1 | 6.3 |
| 0 2 1 | 3.2360 | 27.54 | 2 | 41.5 | 5.4 | 5.7 | 1.7 |
| 1 1 −2 | 3.1989 | 27.87 | 2 | 26.5 | 2.2 | 9.8 | 4.8 |
| 0 2 0 | 3.1215 | 28.57 | 2 | 24.6 | 1.8 | 8.4 | 3.4 |
| 1 1 3 | 3.0989 | 28.79 | 2 | 39.0 | 4.4 | 16.0 | 12.1 |
| 0 1 3 | 3.0936 | 28.84 | 2 | 81.3 | 18.9 | 2.1 | 0.2 |
| 2 0 0 | 3.0933 | 28.84 | 2 | 45.1 | 5.8 | 1.9 | 0.2 |
| 2 2 1 | 3.0822 | 28.95 | 2 | 45.5 | 5.9 | 1.6 | 0.1 |
| −1 1 2 | 3.0739 | 29.03 | 2 | 30.2 | 2.6 | 8.7 | 3.5 |
| 0 0 3 | 3.0508 | 29.25 | 2 | 51.2 | 7.3 | 16.2 | 12.1 |
| 2 1 −1 | 3.0481 | 29.28 | 2 | 54.8 | 8.3 | 10.5 | 5.0 |
| 2 1 2 | 3.0413 | 29.34 | 2 | 52.2 | 7.5 | 10.3 | 4.9 |
| 0 2 2 | 2.9849 | 29.91 | 2 | 79.2 | 16.6 | 13.4 | 7.9 |
| 1 2 −1 | 2.9535 | 30.24 | 2 | 40.1 | 4.2 | 13.1 | 7.4 |
| 2 2 0 | 2.9535 | 30.24 | 2 | 36.6 | 3.5 | 1.6 | 0.1 |
| 1 0 3 | 2.7713 | 32.28 | 2 | 31.4 | 2.2 | 12.0 | 5.5 |
| 0 2 −1 | 2.7355 | 32.71 | 2 | 22.3 | 1.1 | 19.3 | 13.8 |
| 1 0 −3 | 2.7024 | 33.12 | 2 | 33.4 | 2.4 | 13.6 | 6.7 |
| 1 −1 2 | 2.6775 | 33.44 | 2 | 41.4 | 3.6 | 13.3 | 6.3 |
| 2 0 2 | 2.6013 | 34.45 | 2 | 219.0 | 93.5 | 52.9 | 94.6 |
| 2 2 −1 | 2.6004 | 34.46 | 2 | 226.5 | 100.0 | 54.4 | 100.0 |
| 0 2 3 | 2.5578 | 35.05 | 2 | 209.6 | 82.4 | 48.0 | 75.5 |
| 2 1 −2 | 2.5382 | 35.33 | 2 | 47.8 | 4.2 | 8.0 | 2.1 |
| 2 1 3 | 2.5316 | 35.43 | 2 | 52.4 | 5.0 | 7.5 | 1.8 |
| 2 0 −2 | 2.5258 | 35.51 | 2 | 15.7 | 0.5 | 17.8 | 10.1 |
| 2 2 3 | 2.5147 | 35.68 | 2 | 19.0 | 0.7 | 19.1 | 11.5 |
| 0 1 −3 | 2.4868 | 36.09 | 2 | 49.0 | 4.2 | 12.8 | 5.1 |
| 1 1 −3 | 2.4393 | 36.82 | 2 | 29.2 | 1.4 | 10.2 | 3.1 |
| 1 2 −2 | 2.4208 | 37.11 | 2 | 40.4 | 2.7 | 13.7 | 5.6 |
| 2 −1 0 | 2.3808 | 37.75 | 2 | 33.7 | 1.8 | 23.9 | 16.3 |
| 1 1 4 | 2.3767 | 37.82 | 2 | 40.0 | 2.5 | 11.0 | 3.4 |
| 2 3 1 | 2.3718 | 37.90 | 2 | 33.5 | 1.8 | 25.0 | 17.7 |
| 0 1 4 | 2.3668 | 37.99 | 2 | 33.2 | 1.7 | 16.2 | 7.4 |
| −2 1 1 | 2.3501 | 38.27 | 2 | 27.3 | 1.2 | 21.2 | 12.6 |
| 2 3 2 | 2.3394 | 38.45 | 2 | 29.3 | 1.3 | 19.9 | 10.9 |
| −1 2 2 | 2.3134 | 38.90 | 2 | 51.9 | 4.0 | 18.6 | 9.4 |
| 0 0 4 | 2.2881 | 39.35 | 2 | 41.8 | 2.5 | 23.3 | 14.3 |
| 1 2 4 | 2.2778 | 39.53 | 2 | 42.7 | 2.6 | 14.2 | 5.3 |
| 2 −1 1 | 2.2608 | 39.84 | 2 | 70.5 | 7.0 | 35.2 | 32.1 |
| 2 3 0 | 2.2549 | 39.95 | 2 | 59.9 | 5.0 | 33.2 | 28.5 |
| 2 2 −2 | 2.2086 | 40.83 | 2 | 68.5 | 6.3 | 16.8 | 7.0 |
| 2 0 3 | 2.2074 | 40.85 | 2 | 74.2 | 7.4 | 17.5 | 7.6 |
| 1 3 3 | 2.2037 | 40.92 | 2 | 48.6 | 3.1 | 21.7 | 11.6 |
| 1 −1 3 | 2.1948 | 41.09 | 2 | 45.2 | 2.7 | 15.5 | 5.9 |
| 0 2 4 | 2.1450 | 42.09 | 2 | 50.4 | 3.2 | 15.6 | 5.7 |
| 0 3 2 | 2.1250 | 42.51 | 2 | 18.9 | 0.4 | 26.4 | 16.1 |
| 2 1 −3 | 2.1003 | 43.03 | 2 | 35.2 | 1.5 | 23.3 | 12.3 |
| 2 1 4 | 2.0951 | 43.14 | 2 | 36.0 | 1.5 | 23.8 | 12.7 |
| −1 2 3 | 2.0915 | 43.22 | 2 | 42.9 | 2.2 | 18.0 | 7.2 |
| 0 3 0 | 2.0810 | 43.45 | 2 | 8.8 | 0.1 | 24.8 | 13.6 |
| −1 1 4 | 2.0750 | 43.58 | 2 | 39.0 | 1.8 | 19.3 | 8.3 |
| 2 −1 2 | 2.0465 | 44.22 | 2 | 90.5 | 9.2 | 5.5 | 0.7 |
| 2 3 −1 | 2.0435 | 44.29 | 2 | 90.6 | 9.2 | 5.0 | 0.5 |
| 1 2 −3 | 1.9979 | 45.36 | 2 | 36.4 | 1.4 | 14.1 | 4.1 |
| 0 3 3 | 1.9899 | 45.55 | 2 | 100.8 | 10.7 | 8.2 | 1.4 |
| 0 1 −4 | 1.9811 | 45.76 | 2 | 16.0 | 0.3 | 16.9 | 5.8 |
| 1 3 4 | 1.9621 | 46.23 | 2 | 41.5 | 1.7 | 13.2 | 3.5 |
| −2 1 3 | 1.9537 | 46.44 | 2 | 34.7 | 1.2 | 23.0 | 10.5 |
| 2 3 4 | 1.9452 | 46.66 | 2 | 30.9 | 0.9 | 21.4 | 9.0 |
| 3 1 −2 | 1.9427 | 46.72 | 2 | 32.5 | 1.0 | 13.5 | 3.6 |
| 0 2 −3 | 1.9343 | 46.94 | 2 | 139.5 | 19.1 | 36.5 | 25.9 |
| 0 3 −1 | 1.9193 | 47.32 | 2 | 37.6 | 1.4 | 14.1 | 3.8 |
| 3 0 2 | 1.9029 | 47.76 | 2 | 43.8 | 1.8 | 13.0 | 3.2 |
| 1 2 5 | 1.8899 | 48.11 | 2 | 29.1 | 0.8 | 17.5 | 5.7 |
| −1 2 4 | 1.8436 | 49.39 | 2 | 42.6 | 1.6 | 14.4 | 3.7 |
| −2 2 1 | 1.8419 | 49.44 | 2 | 191.5 | 31.9 | 53.3 | 50.6 |
| 1 3 −2 | 1.8415 | 49.45 | 2 | 36.8 | 1.2 | 14.8 | 3.9 |
| 2 4 2 | 1.8349 | 49.64 | 2 | 191.6 | 31.7 | 53.0 | 49.7 |
| 0 0 5 | 1.8305 | 49.77 | 2 | 42.2 | 1.5 | 14.5 | 3.7 |
| 2 −2 0 | 1.8268 | 49.88 | 2 | 73.7 | 4.6 | 11.5 | 2.3 |
| 2 4 1 | 1.8210 | 50.05 | 2 | 72.7 | 4.5 | 12.1 | 2.5 |
| 3 3 −1 | 1.8202 | 50.07 | 2 | 39.5 | 1.3 | 13.3 | 3.1 |
| 2 0 −4 | 1.8123 | 50.31 | 2 | 175.0 | 25.6 | 47.4 | 38.9 |
| 2 2 5 | 1.8062 | 50.49 | 2 | 171.6 | 24.5 | 47.4 | 38.6 |
| 0 3 4 | 1.8034 | 50.57 | 2 | 33.0 | 0.9 | 17.4 | 5.2 |
| 2 1 −4 | 1.7622 | 51.84 | 2 | 71.1 | 4.0 | 15.8 | 4.1 |
| 2 1 5 | 1.7582 | 51.97 | 2 | 68.7 | 3.7 | 15.8 | 4.1 |
| 4 2 1 | 1.7567 | 52.02 | 2 | 212.3 | 35.0 | 63.1 | 65.1 |
| 0 3 −2 | 1.7255 | 53.03 | 2 | 67.5 | 3.4 | 32.7 | 16.9 |
| 1 −2 3 | 1.7244 | 53.07 | 2 | 35.6 | 0.9 | 15.6 | 3.9 |
| −2 1 4 | 1.7194 | 53.23 | 2 | 81.9 | 4.9 | 12.9 | 2.6 |
| 2 3 5 | 1.7128 | 53.45 | 2 | 76.3 | 4.2 | 12.8 | 2.6 |
| 3 4 3 | 1.6877 | 54.31 | 2 | 61.1 | 2.6 | 18.6 | 5.3 |
| 4 1 0 | 1.6874 | 54.32 | 2 | 16.5 | 0.2 | 19.0 | 5.5 |
| 3 0 −3 | 1.6839 | 54.45 | 2 | 32.7 | 0.7 | 14.5 | 3.2 |
| −3 1 2 | 1.6539 | 55.52 | 2 | 50.9 | 1.7 | 20.0 | 5.9 |
| 0 2 −4 | 1.6442 | 55.87 | 2 | 115.3 | 8.8 | 27.8 | 11.2 |
| 0 1 −5 | 1.6400 | 56.03 | 2 | 50.0 | 1.6 | 25.4 | 9.3 |
| 4 1 −1 | 1.6283 | 56.47 | 2 | 19.6 | 0.2 | 25.4 | 9.3 |
| 4 3 3 | 1.6230 | 56.67 | 2 | 30.0 | 0.6 | 26.9 | 10.3 |
| 3 4 4 | 1.5949 | 57.76 | 2 | 36.0 | 0.8 | 17.9 | 4.4 |
| 3 3 5 | 1.5880 | 58.03 | 2 | 42.4 | 1.1 | 18.7 | 4.8 |
| 0 1 6 | 1.5847 | 58.17 | 2 | 26.2 | 0.4 | 19.5 | 5.2 |
| 0 4 0 | 1.5608 | 59.15 | 2 | 154.7 | 13.9 | 48.0 | 30.7 |
| 2 0 −5 | 1.5539 | 59.44 | 2 | 81.1 | 3.8 | 13.3 | 2.3 |
| 4 3 −1 | 1.5495 | 59.62 | 2 | 22.9 | 0.3 | 21.4 | 6.0 |
| 2 2 6 | 1.5495 | 59.62 | 2 | 82.2 | 3.8 | 12.4 | 2.0 |
| 4 1 3 | 1.5494 | 59.63 | 2 | 21.3 | 0.3 | 19.0 | 4.8 |
| −2 2 4 | 1.5370 | 60.16 | 2 | 34.1 | 0.6 | 17.0 | 3.8 |
| 2 4 5 | 1.5311 | 60.41 | 2 | 37.8 | 0.8 | 18.0 | 4.2 |
| 0 0 6 | 1.5254 | 60.66 | 2 | 157.6 | 13.6 | 48.0 | 29.6 |
| 4 2 −2 | 1.5241 | 60.72 | 2 | 35.4 | 0.7 | 15.7 | 3.2 |
| −2 1 5 | 1.5103 | 61.33 | 2 | 10.8 | 0.1 | 16.9 | 3.6 |
| 3 0 −4 | 1.5082 | 61.42 | 2 | 38.1 | 0.8 | 15.7 | 3.1 |
| 2 3 6 | 1.5053 | 61.56 | 2 | 9.6 | 0.0 | 15.6 | 3.1 |
| 0 4 4 | 1.4924 | 62.15 | 2 | 19.4 | 0.2 | 16.2 | 3.3 |
| 4 0 2 | 1.4795 | 62.75 | 2 | 17.6 | 0.2 | 19.3 | 4.6 |
| 2 −2 3 | 1.4783 | 62.81 | 2 | 18.5 | 0.2 | 21.2 | 5.5 |
| 2 4 −2 | 1.4768 | 62.88 | 2 | 17.9 | 0.2 | 21.1 | 5.4 |
| 4 4 0 | 1.4767 | 62.88 | 2 | 16.5 | 0.1 | 16.5 | 3.3 |
| 0 4 −1 | 1.4735 | 63.04 | 2 | 63.0 | 2.0 | 17.9 | 3.9 |
| 4 0 −2 | 1.4513 | 64.11 | 2 | 146.8 | 10.4 | 45.8 | 24.8 |
| 4 4 4 | 1.4448 | 64.44 | 2 | 142.3 | 9.7 | 44.7 | 23.5 |
| 0 3 6 | 1.4300 | 65.19 | 2 | 21.2 | 0.2 | 18.9 | 4.1 |
| −2 3 3 | 1.4107 | 66.19 | 2 | 14.3 | 0.1 | 22.4 | 5.7 |
| 2 5 4 | 1.4058 | 66.45 | 2 | 13.2 | 0.1 | 21.6 | 5.2 |
| 2 3 −4 | 1.3988 | 66.83 | 2 | 35.0 | 0.5 | 27.2 | 8.3 |
| 2 −1 5 | 1.3985 | 66.85 | 2 | 35.7 | 0.6 | 26.8 | 8.0 |
| 2 −3 1 | 1.3969 | 66.93 | 2 | 22.7 | 0.2 | 17.4 | 3.4 |
| 4 2 −3 | 1.3951 | 67.03 | 2 | 33.0 | 0.5 | 21.7 | 5.2 |
| 2 5 0 | 1.3939 | 67.09 | 2 | 21.8 | 0.2 | 17.0 | 3.2 |
| 4 2 5 | 1.3917 | 67.22 | 2 | 31.6 | 0.4 | 21.5 | 5.1 |
| 2 2 −5 | 1.3872 | 67.46 | 2 | 7.4 | 0.0 | 16.8 | 3.1 |
| 2 0 6 | 1.3857 | 67.55 | 2 | 3.8 | 0.0 | 17.2 | 3.3 |
| −4 1 1 | 1.3570 | 69.18 | 2 | 11.7 | 0.1 | 24.3 | 6.3 |
| 2 0 −6 | 1.3512 | 69.51 | 2 | 42.4 | 0.7 | 18.7 | 3.7 |
| 4 5 3 | 1.3510 | 69.53 | 2 | 17.1 | 0.1 | 24.2 | 6.2 |
| 2 2 7 | 1.3479 | 69.71 | 2 | 39.7 | 0.6 | 19.3 | 3.9 |
| 4 −1 1 | 1.3445 | 69.91 | 2 | 11.3 | 0.1 | 22.4 | 5.3 |

## Limits

Texture, absorption, anomalous scattering and diffuse scattering are left out. The neutron pattern is the nuclei's alone, with no magnetic lines. No separate long-range electric term is added to the phonons, so the splitting of longitudinal from transverse optical modes is missing at Γ and rough near it.
